# Powder patterns and thermal motion: Fe5Ni4O2F14, polymorph F1

DFT here is VASP in r²SCAN+rVV10.

The nominal charges in Fe5Ni4O2F14 are Fe +2, Ni +2, O -2 and F -1.

The phonons here are calculated in the learned interatomic potential that was used for the structure search.

A powder pattern is how a laboratory would recognise the phase. The lines' places follow from the cell by Bragg's law, λ = 2d sin θ, and their strengths from the structure factor F = Σ f·exp(−2π² g·U·g)·exp(2πi g·r), summed over the atoms. Here g is the reciprocal vector of length 1/d, r an atom's place, U its tensor of mean square displacements, and f its scattering strength. For X-rays f starts at the atomic number and falls with sin θ/λ, and for neutrons it's a fixed length, which doesn't grow with the atomic number. Both come from standard tables for neutral, natural atoms. The wavelength is set to λ = 1.5406 Å (copper Kα₁) throughout.

Polymorph F1 is an ensemble of orderings. Patterns were simulated for ordering F1-420 (P1, 50 atoms) and ordering F1-718 (P1, 50 atoms), which stand for 56% and 44% of its weight at 300 K, each for itself and for any uncalculated orderings that are assigned to it. The drawn pattern is their sum with those weights. Each is a periodic ordering, so disorder within a crystal isn't included.

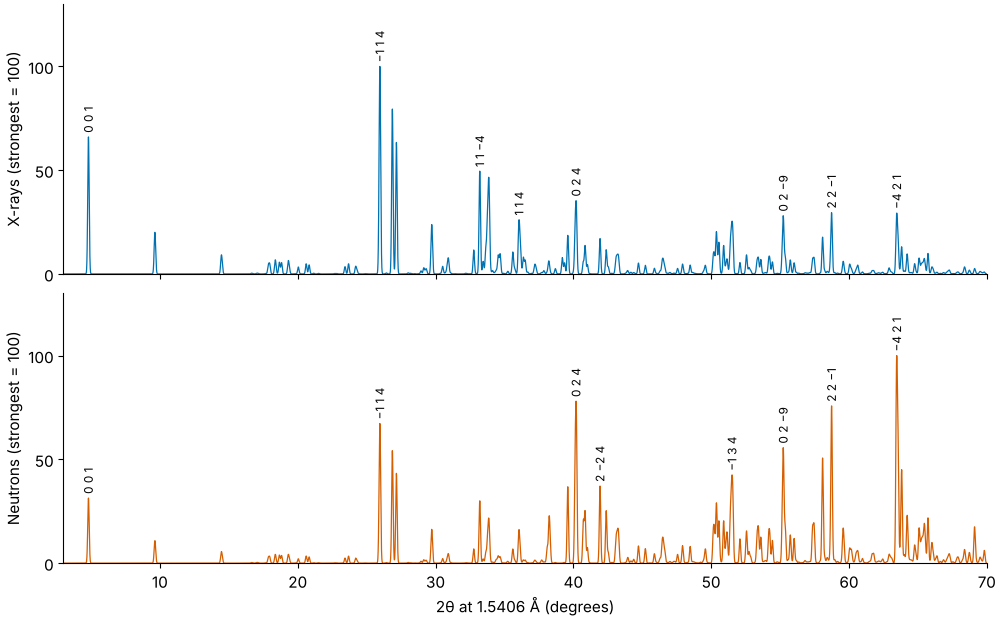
The calculated powder pattern of ordering F1-420 and ordering F1-718, added by their weights as separate crystallites, for X-rays (top) and neutrons (bottom). Lines are given a full width of 0.12°, and some strong peaks are labelled, in the conventional cell of ordering F1-420, by the reflection that adds the most at their top.

## Ordering F1-420

DFT's static cell, in P1, has a = 5.854, b = 5.854 and c = 18.373 Å, with α = 91.1°, β = 94.1° and γ = 115.4°. The thermal strain comes from the learned potential's phonons in twelve strained cells. To first order it is the elastic compliance times Σ E·γ/V, where E is a mode's energy with its zero-point part, γ its Grüneisen tensor and V the volume. At 300 K that gives 0.41%, 0.27% and 0.42% along a, b and c. The cell then has a = 5.877, b = 5.870 and c = 18.450 Å, with α = 91.0°, β = 94.2° and γ = 115.3°, which is 1.2% larger in volume. The fractional coordinates are left as DFT's.

### Thermal motion

An atom of mass m has U = Σ E·e·e*/(m·ω²), averaged over the mesh's wave vectors and summed over the branches, where E is a mode's energy with its zero-point part and e the atom's part of its eigenvector. These come from the learned potential's harmonic phonons, on a mesh of 10×10×2. A finite mesh misses a little of the longest waves' motion. At 300 K the distinct sites have the following, in Å², with B = 8π²U for the mean.

| Element and Wyckoff letter | x | y | z | Least U | Middle | Greatest | Mean U | B |
| --- | --- | --- | --- | --- | --- | --- | --- | --- |
| F a | 0.6872 | 0.9902 | 0.2987 | 0.0067 | 0.0082 | 0.0171 | 0.0106 | 0.84 |
| Ni a | 0.7460 | 0.9814 | 0.4958 | 0.0043 | 0.0050 | 0.0066 | 0.0053 | 0.42 |
| Fe a | 0.6371 | 0.6753 | 0.6330 | 0.0059 | 0.0061 | 0.0075 | 0.0065 | 0.51 |
| Fe a | 0.7168 | 0.7317 | 0.8778 | 0.0059 | 0.0063 | 0.0070 | 0.0064 | 0.51 |
| Fe a | 0.2876 | 0.2786 | 0.1223 | 0.0053 | 0.0062 | 0.0074 | 0.0063 | 0.50 |
| Fe a | 0.3269 | 0.8042 | 0.2434 | 0.0055 | 0.0063 | 0.0077 | 0.0065 | 0.51 |
| Fe a | 0.3526 | 0.3265 | 0.3724 | 0.0058 | 0.0065 | 0.0081 | 0.0068 | 0.54 |
| Ni a | 0.2360 | 0.9881 | 0.5081 | 0.0043 | 0.0049 | 0.0069 | 0.0054 | 0.42 |
| Fe a | 0.6788 | 0.2059 | 0.7540 | 0.0056 | 0.0063 | 0.0077 | 0.0065 | 0.52 |
| Ni a | 0.2530 | 0.7563 | 0.0013 | 0.0052 | 0.0059 | 0.0063 | 0.0058 | 0.46 |
| F a | 0.4749 | 0.6391 | 0.1770 | 0.0065 | 0.0079 | 0.0160 | 0.0101 | 0.80 |
| F a | 0.5509 | 0.1524 | 0.4438 | 0.0061 | 0.0090 | 0.0094 | 0.0082 | 0.65 |
| F a | 0.8253 | 0.0361 | 0.6895 | 0.0066 | 0.0089 | 0.0171 | 0.0109 | 0.86 |
| F a | 0.8819 | 0.0909 | 0.9313 | 0.0067 | 0.0085 | 0.0190 | 0.0114 | 0.90 |
| F a | 0.6008 | 0.9208 | 0.0546 | 0.0064 | 0.0076 | 0.0154 | 0.0098 | 0.78 |
| F a | 0.1931 | 0.9819 | 0.3099 | 0.0067 | 0.0095 | 0.0193 | 0.0118 | 0.94 |
| O a | 0.4145 | 0.3339 | 0.5623 | 0.0057 | 0.0065 | 0.0070 | 0.0064 | 0.51 |
| F a | 0.3161 | 0.0257 | 0.6987 | 0.0065 | 0.0078 | 0.0152 | 0.0098 | 0.78 |
| F a | 0.5469 | 0.3722 | 0.8240 | 0.0067 | 0.0086 | 0.0193 | 0.0115 | 0.91 |
| F a | 0.1044 | 0.9203 | 0.0697 | 0.0063 | 0.0075 | 0.0158 | 0.0099 | 0.78 |
| F a | 0.4796 | 0.1435 | 0.1887 | 0.0065 | 0.0079 | 0.0161 | 0.0102 | 0.80 |
| O a | 0.5809 | 0.6473 | 0.4373 | 0.0056 | 0.0063 | 0.0068 | 0.0063 | 0.49 |
| F a | 0.4380 | 0.8266 | 0.5575 | 0.0060 | 0.0088 | 0.0101 | 0.0083 | 0.66 |
| F a | 0.5267 | 0.8653 | 0.8079 | 0.0067 | 0.0079 | 0.0164 | 0.0103 | 0.82 |
| F a | 0.3816 | 0.0796 | 0.9485 | 0.0066 | 0.0080 | 0.0165 | 0.0103 | 0.82 |
| F a | 0.1695 | 0.4676 | 0.2990 | 0.0068 | 0.0082 | 0.0181 | 0.0110 | 0.87 |
| Fe a | 0.2560 | 0.4644 | 0.4833 | 0.0047 | 0.0051 | 0.0090 | 0.0063 | 0.49 |
| Ni a | 0.1346 | 0.1774 | 0.6330 | 0.0053 | 0.0057 | 0.0066 | 0.0059 | 0.46 |
| Fe a | 0.2147 | 0.2328 | 0.8778 | 0.0060 | 0.0063 | 0.0070 | 0.0064 | 0.51 |
| Ni a | 0.7885 | 0.7804 | 0.1225 | 0.0051 | 0.0058 | 0.0063 | 0.0057 | 0.45 |
| Ni a | 0.8252 | 0.3033 | 0.2433 | 0.0053 | 0.0060 | 0.0063 | 0.0059 | 0.46 |
| Fe a | 0.8578 | 0.8136 | 0.3642 | 0.0056 | 0.0063 | 0.0080 | 0.0066 | 0.52 |
| Ni a | 0.7415 | 0.4949 | 0.5096 | 0.0043 | 0.0052 | 0.0068 | 0.0054 | 0.43 |
| Ni a | 0.1793 | 0.7074 | 0.7543 | 0.0053 | 0.0060 | 0.0063 | 0.0059 | 0.47 |
| Fe a | 0.7504 | 0.2577 | 0.0016 | 0.0054 | 0.0062 | 0.0076 | 0.0064 | 0.51 |
| F a | 0.9566 | 0.1236 | 0.1752 | 0.0064 | 0.0076 | 0.0159 | 0.0099 | 0.78 |
| F a | 0.0497 | 0.6430 | 0.4458 | 0.0058 | 0.0091 | 0.0097 | 0.0082 | 0.65 |
| F a | 0.3182 | 0.5261 | 0.6865 | 0.0064 | 0.0094 | 0.0165 | 0.0108 | 0.85 |
| F a | 0.3906 | 0.5877 | 0.9323 | 0.0066 | 0.0084 | 0.0164 | 0.0105 | 0.83 |
| F a | 0.1191 | 0.4343 | 0.0544 | 0.0065 | 0.0078 | 0.0164 | 0.0102 | 0.81 |
| F a | 0.6825 | 0.4729 | 0.3120 | 0.0064 | 0.0093 | 0.0187 | 0.0115 | 0.91 |
| O a | 0.9240 | 0.8421 | 0.5663 | 0.0059 | 0.0062 | 0.0069 | 0.0063 | 0.50 |
| F a | 0.8392 | 0.5367 | 0.6996 | 0.0066 | 0.0081 | 0.0185 | 0.0111 | 0.87 |
| F a | 0.0432 | 0.8784 | 0.8230 | 0.0067 | 0.0085 | 0.0164 | 0.0105 | 0.83 |
| F a | 0.6213 | 0.4407 | 0.0680 | 0.0064 | 0.0078 | 0.0157 | 0.0100 | 0.79 |
| F a | 0.9622 | 0.6262 | 0.1906 | 0.0065 | 0.0077 | 0.0158 | 0.0100 | 0.79 |
| O a | 0.0487 | 0.1134 | 0.4353 | 0.0054 | 0.0066 | 0.0072 | 0.0064 | 0.51 |
| F a | 0.9361 | 0.3171 | 0.5594 | 0.0060 | 0.0085 | 0.0098 | 0.0081 | 0.64 |
| F a | 0.0470 | 0.3881 | 0.8091 | 0.0066 | 0.0083 | 0.0159 | 0.0103 | 0.81 |
| F a | 0.9065 | 0.5963 | 0.9467 | 0.0067 | 0.0080 | 0.0155 | 0.0101 | 0.80 |

| T (K) | Mean U of F | Mean U of Ni | Mean U of Fe | Mean U of O |
| --- | --- | --- | --- | --- |
| 0 | 0.0038 | 0.0016 | 0.0018 | 0.0029 |
| 100 | 0.0048 | 0.0024 | 0.0027 | 0.0035 |
| 200 | 0.0073 | 0.0039 | 0.0045 | 0.0048 |
| 300 | 0.0102 | 0.0057 | 0.0065 | 0.0063 |
| 400 | 0.0132 | 0.0074 | 0.0085 | 0.0080 |
| 600 | 0.0194 | 0.0110 | 0.0126 | 0.0115 |
| 900 | 0.0288 | 0.0164 | 0.0188 | 0.0170 |

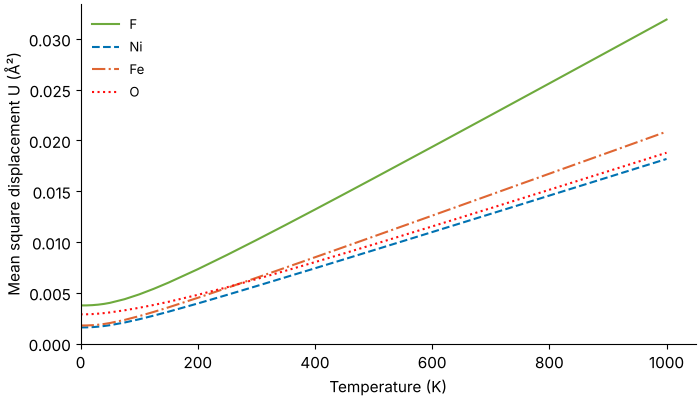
The harmonic mean square displacement along one direction in ordering F1-420, averaged over directions and over each element's atoms. What remains at 0 K is zero-point motion.

### The strongest X-ray line, worked through

For 1 −1 4, d = 3.3157 Å, so 2θ = 26.87° and sin θ/λ = 0.1508 per Å. Each element's sum is over its atoms in the calculated cell of 50, and holds their phases and thermal factors.

| Element | f (electrons) | Sum, real part | Imaginary part |
| --- | --- | --- | --- |
| F | 7.55 | 0.312 | 0.140 |
| Ni | 23.93 | −5.357 | 1.115 |
| Fe | 21.79 | −9.035 | −0.865 |
| O | 6.46 | −1.887 | −0.109 |

Adding f times each sum gives |F| = 335.0 electrons. The line's strength is |F|² times the number of equivalent reflections, 2, times the Lorentz and polarisation factor (1 + cos²2θ)/(sin²θ·cos θ) = 34.2. Neutrons have the same form without the factor 1 + cos²2θ.

### Lines

From 2θ = 3.1° to 70°, 142 distinct reflections reach 1% of the strongest for X-rays or for neutrons. Reflections that overlap are listed apart.

| h k l | d (Å) | 2θ (°) | Equivalents | X-ray F (electrons) | X-ray strength (strongest = 100) | Neutron F (fm) | Neutron strength (strongest = 100) |
| --- | --- | --- | --- | --- | --- | --- | --- |
| 0 0 1 | 18.3713 | 4.81 | 2 | 38.9 | 44.7 | 15.2 | 25.2 |
| 0 0 2 | 9.1856 | 9.62 | 2 | 46.4 | 15.8 | 19.4 | 10.2 |
| 0 0 3 | 6.1238 | 14.45 | 2 | 53.3 | 9.1 | 23.3 | 6.6 |
| 1 −1 0 | 4.9602 | 17.87 | 2 | 48.7 | 4.9 | 21.5 | 3.7 |
| −1 1 1 | 4.8291 | 18.36 | 2 | 49.3 | 4.8 | 21.7 | 3.6 |
| 1 −1 1 | 4.7493 | 18.67 | 2 | 60.8 | 7.0 | 28.1 | 5.8 |
| 0 0 4 | 4.5928 | 19.31 | 2 | 63.2 | 7.1 | 28.3 | 5.5 |
| −1 1 2 | 4.4263 | 20.04 | 2 | 39.9 | 2.6 | 17.7 | 2.0 |
| 1 −1 2 | 4.3053 | 20.61 | 2 | 62.9 | 6.1 | 29.2 | 5.2 |
| 1 −1 3 | 3.7934 | 23.43 | 2 | 61.0 | 4.4 | 27.8 | 3.7 |
| 0 0 5 | 3.6743 | 24.20 | 2 | 59.5 | 3.9 | 26.4 | 3.1 |
| −1 1 4 | 3.4271 | 25.98 | 2 | 291.8 | 81.5 | 129.8 | 65.4 |
| 1 −1 4 | 3.3157 | 26.87 | 2 | 335.0 | 100.0 | 149.8 | 81.6 |
| 0 0 6 | 3.0619 | 29.14 | 2 | 58.1 | 2.5 | 23.4 | 1.7 |
| 1 1 −2 | 3.0436 | 29.32 | 2 | 42.1 | 1.3 | 16.7 | 0.9 |
| 1 1 1 | 3.0420 | 29.34 | 2 | 41.9 | 1.3 | 17.1 | 0.9 |
| −1 1 5 | 3.0004 | 29.75 | 2 | 146.3 | 15.3 | 64.2 | 12.4 |
| 1 1 −3 | 2.8896 | 30.92 | 2 | 82.7 | 4.5 | 34.0 | 3.2 |
| 1 1 2 | 2.8873 | 30.95 | 2 | 80.7 | 4.3 | 33.1 | 3.1 |
| 1 1 −4 | 2.6967 | 33.19 | 2 | 193.7 | 21.3 | 79.3 | 15.3 |
| 1 1 3 | 2.6941 | 33.23 | 2 | 189.0 | 20.2 | 77.5 | 14.6 |
| 2 0 −1 | 2.6522 | 33.77 | 2 | 95.0 | 4.9 | 23.9 | 1.3 |
| 0 2 0 | 2.6484 | 33.82 | 2 | 100.3 | 5.5 | 26.0 | 1.6 |
| 2 0 0 | 2.6451 | 33.86 | 2 | 211.1 | 24.2 | 73.7 | 12.8 |
| −1 1 6 | 2.6449 | 33.86 | 2 | 97.0 | 5.1 | 42.0 | 4.1 |
| 0 2 −1 | 2.6421 | 33.90 | 2 | 206.9 | 23.2 | 72.1 | 12.2 |
| 0 0 7 | 2.6245 | 34.14 | 2 | 57.4 | 1.8 | 15.3 | 0.5 |
| 2 0 −2 | 2.6054 | 34.39 | 2 | 44.1 | 1.0 | 23.2 | 1.2 |
| 0 2 1 | 2.6011 | 34.45 | 2 | 45.5 | 1.1 | 24.1 | 1.3 |
| 2 0 1 | 2.5853 | 34.67 | 2 | 109.6 | 6.2 | 31.9 | 2.3 |
| 0 2 −2 | 2.5831 | 34.70 | 2 | 109.5 | 6.2 | 32.4 | 2.4 |
| 2 0 −3 | 2.5125 | 35.71 | 2 | 55.4 | 1.5 | 21.3 | 1.0 |
| 0 2 2 | 2.5081 | 35.77 | 2 | 58.8 | 1.7 | 23.4 | 1.2 |
| 1 1 −5 | 2.4909 | 36.03 | 2 | 174.9 | 14.5 | 74.7 | 11.7 |
| 1 1 4 | 2.4883 | 36.07 | 2 | 179.5 | 15.2 | 76.6 | 12.3 |
| 2 0 2 | 2.4827 | 36.15 | 2 | 60.8 | 1.7 | 3.6 | 0.0 |
| 0 2 −3 | 2.4814 | 36.17 | 2 | 61.6 | 1.8 | 4.2 | 0.0 |
| 2 −2 0 | 2.4801 | 36.19 | 2 | 103.0 | 5.0 | 18.9 | 0.7 |
| −2 2 1 | 2.4687 | 36.36 | 2 | 128.7 | 7.7 | 31.9 | 2.1 |
| 2 −2 1 | 2.4471 | 36.70 | 2 | 48.4 | 1.1 | 13.1 | 0.3 |
| −2 2 2 | 2.4146 | 37.21 | 2 | 103.2 | 4.7 | 29.7 | 1.7 |
| 0 2 3 | 2.3833 | 37.71 | 2 | 38.6 | 0.6 | 24.9 | 1.2 |
| 2 −2 2 | 2.3746 | 37.86 | 2 | 67.7 | 1.9 | 19.9 | 0.8 |
| −1 1 7 | 2.3522 | 38.23 | 2 | 77.6 | 2.5 | 33.4 | 2.1 |
| 2 0 3 | 2.3520 | 38.24 | 2 | 50.2 | 1.0 | 82.9 | 12.9 |
| 0 2 −4 | 2.3513 | 38.25 | 2 | 52.1 | 1.1 | 81.9 | 12.6 |
| −2 2 3 | 2.3257 | 38.68 | 2 | 74.2 | 2.2 | 15.0 | 0.4 |
| 0 0 8 | 2.2964 | 39.20 | 2 | 158.1 | 9.8 | 0.5 | 0.0 |
| 2 −2 3 | 2.2727 | 39.62 | 2 | 84.3 | 2.7 | 32.7 | 1.9 |
| 2 0 −5 | 2.2453 | 40.13 | 2 | 246.1 | 22.6 | 185.3 | 59.3 |
| 0 2 4 | 2.2413 | 40.20 | 2 | 246.5 | 22.6 | 185.4 | 59.2 |
| −2 2 4 | 2.2131 | 40.74 | 2 | 37.3 | 0.5 | 75.9 | 9.7 |
| 2 0 4 | 2.2073 | 40.85 | 2 | 152.5 | 8.3 | 103.2 | 17.8 |
| 0 2 −5 | 2.2072 | 40.85 | 2 | 153.2 | 8.4 | 104.2 | 18.2 |
| 2 −2 4 | 2.1526 | 41.94 | 2 | 251.3 | 21.4 | 186.9 | 55.8 |
| 2 0 −6 | 2.0978 | 43.08 | 2 | 147.9 | 7.0 | 94.4 | 13.6 |
| 0 2 5 | 2.0942 | 43.16 | 2 | 147.5 | 6.9 | 94.7 | 13.6 |
| −2 2 5 | 2.0880 | 43.30 | 2 | 126.7 | 5.1 | 80.4 | 9.8 |
| 1 −1 8 | 2.0581 | 43.96 | 2 | 54.0 | 0.9 | 45.2 | 3.0 |
| 2 −2 5 | 2.0247 | 44.72 | 2 | 146.6 | 6.3 | 91.0 | 11.8 |
| −2 2 6 | 1.9592 | 46.30 | 2 | 79.5 | 1.7 | 49.1 | 3.2 |
| 2 0 −7 | 1.9536 | 46.44 | 2 | 154.7 | 6.4 | 97.6 | 12.7 |
| 0 2 6 | 1.9504 | 46.52 | 2 | 154.5 | 6.4 | 97.4 | 12.6 |
| −1 1 9 | 1.9101 | 47.57 | 2 | 84.1 | 1.8 | 51.1 | 3.3 |
| 2 −2 6 | 1.8967 | 47.92 | 2 | 152.0 | 5.8 | 99.0 | 12.4 |
| −3 1 4 | 1.8423 | 49.43 | 2 | 71.4 | 1.2 | 34.3 | 1.4 |
| −1 3 3 | 1.8392 | 49.52 | 2 | 77.9 | 1.4 | 39.2 | 1.8 |
| 2 0 −8 | 1.8175 | 50.15 | 2 | 203.7 | 9.4 | 129.2 | 19.6 |
| 0 2 7 | 1.8147 | 50.24 | 2 | 199.7 | 9.0 | 127.0 | 18.9 |
| 3 −1 3 | 1.8105 | 50.36 | 2 | 215.2 | 10.4 | 117.1 | 16.0 |
| 1 −3 4 | 1.8091 | 50.40 | 2 | 215.3 | 10.3 | 117.9 | 16.2 |
| 0 2 −8 | 1.7846 | 51.14 | 2 | 141.5 | 4.3 | 97.2 | 10.7 |
| 2 0 7 | 1.7840 | 51.16 | 2 | 135.3 | 3.9 | 93.5 | 9.9 |
| 1 1 −9 | 1.7815 | 51.24 | 2 | 56.2 | 0.7 | 33.9 | 1.3 |
| 1 1 8 | 1.7797 | 51.30 | 2 | 54.5 | 0.6 | 32.3 | 1.2 |
| −3 1 5 | 1.7766 | 51.39 | 2 | 280.9 | 16.9 | 165.9 | 31.0 |
| −1 3 4 | 1.7736 | 51.48 | 2 | 276.1 | 16.2 | 162.7 | 29.8 |
| 2 −2 7 | 1.7735 | 51.49 | 2 | 162.3 | 5.6 | 112.9 | 14.3 |
| 3 −1 4 | 1.7401 | 52.55 | 2 | 170.2 | 5.9 | 105.3 | 12.1 |
| 1 −3 5 | 1.7390 | 52.58 | 2 | 168.9 | 5.8 | 104.0 | 11.7 |
| −2 2 8 | 1.7135 | 53.43 | 2 | 211.7 | 8.8 | 148.9 | 23.4 |
| 2 0 −9 | 1.6918 | 54.17 | 2 | 199.1 | 7.5 | 129.2 | 17.3 |
| 0 2 8 | 1.6894 | 54.25 | 2 | 201.6 | 7.7 | 130.8 | 17.7 |
| 3 −1 5 | 1.6635 | 55.17 | 2 | 69.4 | 0.9 | 43.2 | 1.9 |
| 1 −3 6 | 1.6627 | 55.20 | 2 | 68.9 | 0.9 | 42.2 | 1.8 |
| 0 2 −9 | 1.6618 | 55.23 | 2 | 287.7 | 15.0 | 188.7 | 35.7 |
| 2 0 8 | 1.6612 | 55.25 | 2 | 292.6 | 15.5 | 191.9 | 36.9 |
| 2 −2 8 | 1.6578 | 55.37 | 2 | 214.3 | 8.3 | 145.1 | 21.0 |
| 1 1 −10 | 1.6476 | 55.75 | 2 | 76.4 | 1.0 | 48.8 | 2.4 |
| 1 1 9 | 1.6460 | 55.81 | 2 | 71.2 | 0.9 | 45.1 | 2.0 |
| −2 2 9 | 1.6023 | 57.47 | 2 | 231.2 | 8.9 | 164.7 | 25.6 |
| 3 −3 3 | 1.5831 | 58.23 | 2 | 84.8 | 1.2 | 42.0 | 1.6 |
| 2 0 −10 | 1.5773 | 58.47 | 2 | 52.8 | 0.4 | 36.4 | 1.2 |
| 0 2 9 | 1.5752 | 58.55 | 2 | 52.9 | 0.4 | 36.5 | 1.2 |
| −3 3 4 | 1.5724 | 58.67 | 2 | 206.4 | 6.7 | 109.5 | 11.0 |
| 2 2 −1 | 1.5706 | 58.74 | 2 | 424.9 | 28.5 | 331.3 | 100.0 |
| 2 2 −2 | 1.5651 | 58.97 | 2 | 48.5 | 0.4 | 36.3 | 1.2 |
| 2 2 0 | 1.5648 | 58.98 | 2 | 46.6 | 0.3 | 34.9 | 1.1 |
| 2 −2 9 | 1.5511 | 59.55 | 2 | 126.5 | 2.4 | 95.9 | 8.2 |
| 0 2 −10 | 1.5502 | 59.59 | 2 | 121.9 | 2.3 | 91.7 | 7.5 |
| 2 0 9 | 1.5495 | 59.62 | 2 | 124.8 | 2.4 | 93.9 | 7.8 |
| 3 −3 4 | 1.5395 | 60.05 | 2 | 187.3 | 5.3 | 100.2 | 8.9 |
| 1 1 −11 | 1.5292 | 60.49 | 2 | 98.1 | 1.4 | 67.5 | 4.0 |
| 1 1 10 | 1.5278 | 60.55 | 2 | 97.2 | 1.4 | 67.0 | 3.9 |
| −3 3 5 | 1.5268 | 60.60 | 2 | 87.6 | 1.1 | 44.8 | 1.7 |
| −2 2 10 | 1.5002 | 61.79 | 2 | 114.5 | 1.8 | 87.6 | 6.5 |
| −1 1 12 | 1.4767 | 62.88 | 2 | 120.0 | 2.0 | 59.8 | 2.9 |
| 2 0 −11 | 1.4737 | 63.03 | 2 | 79.0 | 0.8 | 58.8 | 2.8 |
| 0 2 10 | 1.4719 | 63.11 | 2 | 80.6 | 0.9 | 58.7 | 2.8 |
| −4 2 1 | 1.4645 | 63.47 | 2 | 380.9 | 19.3 | 312.0 | 79.0 |
| 2 −4 0 | 1.4628 | 63.55 | 2 | 375.7 | 18.7 | 307.8 | 76.8 |
| 4 −2 0 | 1.4611 | 63.64 | 2 | 43.9 | 0.3 | 36.0 | 1.0 |
| 2 −4 1 | 1.4594 | 63.72 | 2 | 67.0 | 0.6 | 55.6 | 2.5 |
| −4 2 2 | 1.4588 | 63.75 | 2 | 78.0 | 0.8 | 60.8 | 3.0 |
| −2 4 1 | 1.4569 | 63.84 | 2 | 84.0 | 0.9 | 66.7 | 3.6 |
| 2 −2 10 | 1.4534 | 64.01 | 2 | 108.2 | 1.5 | 79.1 | 5.0 |
| 1 −1 12 | 1.4494 | 64.21 | 2 | 216.3 | 6.1 | 113.1 | 10.2 |
| 0 2 −11 | 1.4493 | 64.21 | 2 | 105.2 | 1.4 | 93.5 | 7.0 |
| 2 0 10 | 1.4487 | 64.24 | 2 | 100.6 | 1.3 | 90.7 | 6.6 |
| 3 1 −5 | 1.4288 | 65.25 | 2 | 190.3 | 4.5 | 122.3 | 11.7 |
| 4 −2 2 | 1.4276 | 65.31 | 2 | 46.9 | 0.3 | 42.0 | 1.4 |
| 1 3 3 | 1.4268 | 65.35 | 2 | 193.7 | 4.7 | 123.6 | 11.9 |
| 2 −4 3 | 1.4263 | 65.38 | 2 | 47.5 | 0.3 | 42.3 | 1.4 |
| 1 1 −12 | 1.4246 | 65.47 | 2 | 159.8 | 3.2 | 120.9 | 11.4 |
| 1 1 11 | 1.4233 | 65.53 | 2 | 153.8 | 2.9 | 116.5 | 10.5 |
| 3 1 3 | 1.4195 | 65.73 | 2 | 220.4 | 6.0 | 141.0 | 15.4 |
| 1 3 −5 | 1.4193 | 65.74 | 2 | 224.4 | 6.2 | 144.5 | 16.1 |
| −2 2 11 | 1.4071 | 66.38 | 2 | 89.8 | 1.0 | 80.6 | 4.9 |
| 3 1 −6 | 1.3925 | 67.17 | 2 | 99.2 | 1.2 | 60.4 | 2.7 |
| −4 2 5 | 1.3913 | 67.24 | 2 | 48.5 | 0.3 | 41.6 | 1.3 |
| 1 3 4 | 1.3905 | 67.28 | 2 | 98.6 | 1.1 | 61.5 | 2.8 |
| −2 4 4 | 1.3894 | 67.34 | 2 | 46.4 | 0.3 | 39.9 | 1.2 |
| 2 0 −12 | 1.3803 | 67.84 | 2 | 82.8 | 0.8 | 64.9 | 3.1 |
| 0 2 11 | 1.3787 | 67.93 | 2 | 84.8 | 0.8 | 66.8 | 3.3 |
| −1 1 13 | 1.3711 | 68.36 | 2 | 150.4 | 2.6 | 90.5 | 6.0 |
| 4 −2 4 | 1.3652 | 68.70 | 2 | 70.5 | 0.6 | 60.4 | 2.7 |
| 2 −2 11 | 1.3645 | 68.74 | 2 | 84.3 | 0.8 | 52.4 | 2.0 |
| 2 −4 5 | 1.3642 | 68.76 | 2 | 67.3 | 0.5 | 57.9 | 2.4 |
| 0 2 −12 | 1.3584 | 69.09 | 2 | 107.1 | 1.3 | 118.2 | 10.1 |
| 2 0 11 | 1.3577 | 69.13 | 2 | 107.0 | 1.3 | 119.1 | 10.2 |
| 3 1 −7 | 1.3515 | 69.50 | 2 | 66.8 | 0.5 | 39.0 | 1.1 |
| 1 3 5 | 1.3495 | 69.62 | 2 | 67.8 | 0.5 | 41.0 | 1.2 |

## Ordering F1-718

DFT's static cell, in P1, has a = 5.830, b = 5.867 and c = 18.307 Å, with α = 95.3°, β = 90.9° and γ = 114.4°. The thermal strain comes from the learned potential's phonons in twelve strained cells. To first order it is the elastic compliance times Σ E·γ/V, where E is a mode's energy with its zero-point part, γ its Grüneisen tensor and V the volume. At 300 K that gives 0.39%, 0.36% and 0.56% along a, b and c. The cell then has a = 5.853, b = 5.888 and c = 18.410 Å, with α = 95.3°, β = 90.9° and γ = 114.5°, which is 1.2% larger in volume. The fractional coordinates are left as DFT's.

### Thermal motion

An atom of mass m has U = Σ E·e·e*/(m·ω²), averaged over the mesh's wave vectors and summed over the branches, where E is a mode's energy with its zero-point part and e the atom's part of its eigenvector. These come from the learned potential's harmonic phonons, on a mesh of 10×10×4. A finite mesh misses a little of the longest waves' motion. At 300 K the distinct sites have the following, in Å², with B = 8π²U for the mean.

| Element and Wyckoff letter | x | y | z | Least U | Middle | Greatest | Mean U | B |
| --- | --- | --- | --- | --- | --- | --- | --- | --- |
| F a | 0.0172 | 0.2959 | 0.6996 | 0.0067 | 0.0080 | 0.0176 | 0.0108 | 0.85 |
| Fe a | 0.0188 | 0.2323 | 0.5226 | 0.0046 | 0.0051 | 0.0086 | 0.0061 | 0.48 |
| Ni a | 0.3189 | 0.3784 | 0.3677 | 0.0050 | 0.0054 | 0.0061 | 0.0055 | 0.44 |
| Ni a | 0.2787 | 0.2989 | 0.1217 | 0.0052 | 0.0058 | 0.0063 | 0.0058 | 0.45 |
| Fe a | 0.7293 | 0.7083 | 0.8766 | 0.0059 | 0.0062 | 0.0071 | 0.0064 | 0.50 |
| Fe a | 0.2036 | 0.6642 | 0.7524 | 0.0055 | 0.0061 | 0.0076 | 0.0064 | 0.51 |
| Ni a | 0.6819 | 0.6161 | 0.6342 | 0.0050 | 0.0054 | 0.0063 | 0.0056 | 0.44 |
| Fe a | 0.9538 | 0.7457 | 0.4729 | 0.0047 | 0.0052 | 0.0083 | 0.0061 | 0.48 |
| Fe a | 0.7998 | 0.3522 | 0.2447 | 0.0058 | 0.0061 | 0.0069 | 0.0063 | 0.49 |
| Fe a | 0.2570 | 0.7547 | 0.0009 | 0.0054 | 0.0062 | 0.0076 | 0.0064 | 0.50 |
| F a | 0.3687 | 0.5372 | 0.8239 | 0.0066 | 0.0086 | 0.0188 | 0.0113 | 0.89 |
| F a | 0.8153 | 0.4109 | 0.5617 | 0.0056 | 0.0093 | 0.0104 | 0.0084 | 0.67 |
| F a | 0.9800 | 0.2268 | 0.3116 | 0.0062 | 0.0080 | 0.0156 | 0.0100 | 0.79 |
| F a | 0.9378 | 0.1268 | 0.0686 | 0.0064 | 0.0076 | 0.0154 | 0.0098 | 0.78 |
| F a | 0.0739 | 0.3852 | 0.9464 | 0.0066 | 0.0080 | 0.0155 | 0.0100 | 0.79 |
| F a | 0.0296 | 0.7995 | 0.6858 | 0.0063 | 0.0084 | 0.0177 | 0.0108 | 0.85 |
| O a | 0.6109 | 0.5219 | 0.4386 | 0.0056 | 0.0062 | 0.0065 | 0.0061 | 0.48 |
| F a | 0.9731 | 0.7161 | 0.2993 | 0.0063 | 0.0081 | 0.0179 | 0.0108 | 0.85 |
| F a | 0.6190 | 0.4737 | 0.1759 | 0.0065 | 0.0081 | 0.0154 | 0.0100 | 0.79 |
| F a | 0.0886 | 0.8813 | 0.9301 | 0.0067 | 0.0084 | 0.0187 | 0.0112 | 0.89 |
| F a | 0.8627 | 0.5146 | 0.8068 | 0.0066 | 0.0080 | 0.0156 | 0.0101 | 0.80 |
| O a | 0.3599 | 0.4364 | 0.5693 | 0.0054 | 0.0063 | 0.0067 | 0.0061 | 0.48 |
| F a | 0.1556 | 0.5545 | 0.4450 | 0.0056 | 0.0094 | 0.0110 | 0.0087 | 0.68 |
| F a | 0.1349 | 0.4843 | 0.1905 | 0.0066 | 0.0081 | 0.0167 | 0.0105 | 0.83 |
| F a | 0.9143 | 0.6057 | 0.0533 | 0.0064 | 0.0078 | 0.0164 | 0.0102 | 0.81 |
| F a | 0.5412 | 0.8147 | 0.6997 | 0.0063 | 0.0078 | 0.0156 | 0.0099 | 0.78 |
| Ni a | 0.4957 | 0.7309 | 0.5080 | 0.0042 | 0.0049 | 0.0064 | 0.0052 | 0.41 |
| Ni a | 0.8343 | 0.9062 | 0.3666 | 0.0053 | 0.0056 | 0.0063 | 0.0058 | 0.45 |
| Fe a | 0.7828 | 0.8020 | 0.1218 | 0.0054 | 0.0061 | 0.0076 | 0.0064 | 0.50 |
| Fe a | 0.2274 | 0.2092 | 0.8770 | 0.0059 | 0.0062 | 0.0071 | 0.0064 | 0.50 |
| Ni a | 0.6998 | 0.1628 | 0.7537 | 0.0052 | 0.0059 | 0.0062 | 0.0058 | 0.46 |
| Fe a | 0.1675 | 0.1222 | 0.6270 | 0.0056 | 0.0059 | 0.0077 | 0.0064 | 0.51 |
| Ni a | 0.4843 | 0.2375 | 0.4958 | 0.0042 | 0.0050 | 0.0065 | 0.0052 | 0.41 |
| Fe a | 0.3076 | 0.8414 | 0.2468 | 0.0058 | 0.0061 | 0.0068 | 0.0062 | 0.49 |
| Ni a | 0.7544 | 0.2549 | 0.0003 | 0.0052 | 0.0058 | 0.0063 | 0.0058 | 0.46 |
| F a | 0.8735 | 0.0310 | 0.8227 | 0.0067 | 0.0084 | 0.0165 | 0.0105 | 0.83 |
| F a | 0.3346 | 0.9360 | 0.5584 | 0.0060 | 0.0089 | 0.0103 | 0.0084 | 0.66 |
| F a | 0.4787 | 0.7034 | 0.3166 | 0.0062 | 0.0081 | 0.0152 | 0.0098 | 0.78 |
| F a | 0.4186 | 0.6110 | 0.0688 | 0.0064 | 0.0078 | 0.0163 | 0.0102 | 0.80 |
| F a | 0.5988 | 0.9024 | 0.9479 | 0.0065 | 0.0080 | 0.0164 | 0.0103 | 0.81 |
| F a | 0.5213 | 0.3012 | 0.6874 | 0.0063 | 0.0082 | 0.0163 | 0.0103 | 0.81 |
| O a | 0.1456 | 0.0811 | 0.4358 | 0.0056 | 0.0064 | 0.0067 | 0.0063 | 0.49 |
| F a | 0.4708 | 0.2010 | 0.3004 | 0.0063 | 0.0082 | 0.0171 | 0.0105 | 0.83 |
| F a | 0.1474 | 0.9854 | 0.1745 | 0.0065 | 0.0080 | 0.0163 | 0.0102 | 0.81 |
| F a | 0.5818 | 0.3863 | 0.9310 | 0.0067 | 0.0083 | 0.0164 | 0.0105 | 0.83 |
| F a | 0.3811 | 0.0326 | 0.8077 | 0.0065 | 0.0079 | 0.0164 | 0.0103 | 0.81 |
| O a | 0.8384 | 0.8860 | 0.5624 | 0.0055 | 0.0065 | 0.0068 | 0.0063 | 0.50 |
| F a | 0.6559 | 0.0364 | 0.4451 | 0.0056 | 0.0085 | 0.0103 | 0.0081 | 0.64 |
| F a | 0.6409 | 0.9815 | 0.1915 | 0.0066 | 0.0085 | 0.0177 | 0.0109 | 0.86 |
| F a | 0.4345 | 0.1213 | 0.0533 | 0.0064 | 0.0076 | 0.0154 | 0.0098 | 0.77 |

| T (K) | Mean U of F | Mean U of Fe | Mean U of Ni | Mean U of O |
| --- | --- | --- | --- | --- |
| 0 | 0.0038 | 0.0018 | 0.0016 | 0.0029 |
| 100 | 0.0048 | 0.0026 | 0.0024 | 0.0035 |
| 200 | 0.0073 | 0.0044 | 0.0039 | 0.0047 |
| 300 | 0.0101 | 0.0063 | 0.0056 | 0.0062 |
| 400 | 0.0131 | 0.0083 | 0.0073 | 0.0078 |
| 600 | 0.0192 | 0.0123 | 0.0108 | 0.0112 |
| 900 | 0.0284 | 0.0183 | 0.0161 | 0.0165 |

### The strongest X-ray line, worked through

For −1 1 4, d = 3.2805 Å, so 2θ = 27.16° and sin θ/λ = 0.1524 per Å. Each element's sum is over its atoms in the calculated cell of 50, and holds their phases and thermal factors.

| Element | f (electrons) | Sum, real part | Imaginary part |
| --- | --- | --- | --- |
| F | 7.52 | 0.405 | 0.024 |
| Fe | 21.73 | −8.554 | 0.227 |
| Ni | 23.87 | −6.053 | −0.163 |
| O | 6.43 | −1.818 | −0.012 |

Adding f times each sum gives |F| = 339.1 electrons. The line's strength is |F|² times the number of equivalent reflections, 2, times the Lorentz and polarisation factor (1 + cos²2θ)/(sin²θ·cos θ) = 33.4. Neutrons have the same form without the factor 1 + cos²2θ.

### Lines

From 2θ = 3.1° to 70°, 148 distinct reflections reach 1% of the strongest for X-rays or for neutrons. Reflections that overlap are listed apart.

| h k l | d (Å) | 2θ (°) | Equivalents | X-ray F (electrons) | X-ray strength (strongest = 100) | Neutron F (fm) | Neutron strength (strongest = 100) |
| --- | --- | --- | --- | --- | --- | --- | --- |
| 0 0 1 | 18.2966 | 4.83 | 2 | 41.3 | 50.0 | 16.3 | 30.1 |
| 0 0 2 | 9.1483 | 9.66 | 2 | 44.2 | 14.2 | 18.5 | 9.7 |
| 0 0 3 | 6.0989 | 14.51 | 2 | 40.4 | 5.2 | 17.8 | 4.0 |
| 1 −1 0 | 4.9331 | 17.97 | 2 | 58.7 | 7.1 | 26.0 | 5.6 |
| 1 −1 1 | 4.8185 | 18.40 | 2 | 52.5 | 5.4 | 23.0 | 4.2 |
| −1 1 1 | 4.7094 | 18.83 | 2 | 66.8 | 8.4 | 30.6 | 7.1 |
| 0 0 4 | 4.5742 | 19.39 | 2 | 46.7 | 3.8 | 21.1 | 3.2 |
| 1 −1 2 | 4.4271 | 20.04 | 2 | 34.7 | 2.0 | 15.1 | 1.5 |
| −1 1 2 | 4.2617 | 20.83 | 2 | 67.2 | 6.8 | 30.8 | 5.9 |
| −1 1 3 | 3.7528 | 23.69 | 2 | 81.7 | 7.7 | 37.1 | 6.7 |
| 0 0 5 | 3.6593 | 24.30 | 2 | 48.2 | 2.6 | 21.2 | 2.1 |
| 1 −1 4 | 3.4330 | 25.93 | 2 | 272.7 | 71.3 | 121.7 | 60.5 |
| −1 1 4 | 3.2805 | 27.16 | 2 | 339.1 | 100.0 | 151.4 | 85.7 |
| 1 1 −2 | 3.0822 | 28.95 | 2 | 55.3 | 2.3 | 23.4 | 1.8 |
| 1 1 1 | 3.0606 | 29.15 | 2 | 44.0 | 1.4 | 17.2 | 1.0 |
| 0 0 6 | 3.0494 | 29.26 | 2 | 45.8 | 1.6 | 18.0 | 1.1 |
| 1 −1 5 | 3.0052 | 29.70 | 2 | 178.0 | 22.8 | 79.4 | 19.9 |
| 1 1 −3 | 2.9271 | 30.52 | 2 | 89.5 | 5.4 | 37.2 | 4.1 |
| 1 1 2 | 2.8964 | 30.85 | 2 | 84.7 | 4.8 | 34.4 | 3.5 |
| 1 1 −4 | 2.7304 | 32.77 | 2 | 176.5 | 18.1 | 72.0 | 13.6 |
| 1 1 3 | 2.6956 | 33.21 | 2 | 225.7 | 28.8 | 92.7 | 22.0 |
| 0 2 −1 | 2.6764 | 33.45 | 2 | 131.1 | 9.6 | 39.8 | 4.0 |
| 0 2 0 | 2.6620 | 33.64 | 2 | 169.7 | 15.8 | 59.3 | 8.8 |
| 2 0 0 | 2.6571 | 33.70 | 2 | 99.7 | 5.4 | 25.9 | 1.7 |
| 2 0 −1 | 2.6523 | 33.77 | 2 | 212.8 | 24.7 | 75.8 | 14.2 |
| 1 −1 6 | 2.6484 | 33.82 | 2 | 116.0 | 7.3 | 51.6 | 6.6 |
| 0 2 −2 | 2.6346 | 34.00 | 2 | 48.5 | 1.3 | 19.2 | 0.9 |
| 2 0 1 | 2.6073 | 34.37 | 2 | 34.8 | 0.6 | 20.6 | 1.0 |
| 0 2 1 | 2.5942 | 34.55 | 2 | 118.6 | 7.3 | 40.2 | 3.8 |
| 2 0 −2 | 2.5938 | 34.55 | 2 | 111.0 | 6.4 | 33.9 | 2.7 |
| 0 2 −3 | 2.5440 | 35.25 | 2 | 59.6 | 1.8 | 23.2 | 1.2 |
| 1 1 −5 | 2.5195 | 35.61 | 2 | 183.5 | 16.3 | 76.9 | 13.3 |
| 2 0 −3 | 2.4915 | 36.02 | 2 | 62.6 | 1.9 | 4.2 | 0.0 |
| 1 1 4 | 2.4844 | 36.13 | 2 | 138.0 | 9.0 | 56.0 | 6.9 |
| 0 2 2 | 2.4841 | 36.13 | 2 | 83.4 | 3.3 | 18.5 | 0.8 |
| 2 −2 0 | 2.4666 | 36.40 | 2 | 84.4 | 3.3 | 9.5 | 0.2 |
| 2 −2 1 | 2.4593 | 36.51 | 2 | 147.5 | 10.0 | 35.8 | 2.8 |
| 0 2 −4 | 2.4187 | 37.14 | 2 | 55.8 | 1.4 | 19.4 | 0.8 |
| 2 −2 2 | 2.4093 | 37.29 | 2 | 91.5 | 3.7 | 22.4 | 1.0 |
| 2 0 3 | 2.3840 | 37.70 | 2 | 12.1 | 0.1 | 23.1 | 1.1 |
| 2 0 −4 | 2.3601 | 38.10 | 2 | 51.9 | 1.1 | 83.7 | 13.9 |
| −2 2 2 | 2.3547 | 38.19 | 2 | 49.1 | 1.0 | 14.9 | 0.4 |
| 1 −1 7 | 2.3544 | 38.19 | 2 | 94.6 | 3.7 | 40.2 | 3.2 |
| 0 2 3 | 2.3474 | 38.31 | 2 | 54.7 | 1.2 | 90.4 | 16.1 |
| 2 −2 3 | 2.3237 | 38.72 | 2 | 59.8 | 1.4 | 6.8 | 0.1 |
| 0 0 8 | 2.2871 | 39.36 | 2 | 144.3 | 8.1 | 8.3 | 0.1 |
| 0 2 −5 | 2.2744 | 39.59 | 2 | 260.7 | 26.1 | 194.6 | 70.3 |
| −2 2 3 | 2.2513 | 40.02 | 2 | 52.7 | 1.0 | 8.3 | 0.1 |
| 2 0 4 | 2.2398 | 40.23 | 2 | 233.6 | 20.2 | 178.3 | 57.3 |
| 2 0 −5 | 2.2144 | 40.71 | 2 | 144.3 | 7.5 | 99.9 | 17.6 |
| 2 −2 4 | 2.2135 | 40.73 | 2 | 45.2 | 0.7 | 74.0 | 9.7 |
| 0 2 4 | 2.1986 | 41.02 | 2 | 141.5 | 7.1 | 91.9 | 14.7 |
| −2 2 4 | 2.1309 | 42.38 | 2 | 235.8 | 18.3 | 174.2 | 49.9 |
| 0 2 −6 | 2.1239 | 42.53 | 2 | 125.3 | 5.1 | 77.5 | 9.8 |
| 2 0 5 | 2.0911 | 43.23 | 2 | 133.4 | 5.6 | 88.0 | 12.3 |
| 2 −2 5 | 2.0899 | 43.26 | 2 | 105.1 | 3.5 | 75.4 | 9.0 |
| 0 2 5 | 2.0487 | 44.17 | 2 | 65.0 | 1.3 | 35.8 | 2.0 |
| −1 1 8 | 2.0398 | 44.37 | 2 | 53.2 | 0.8 | 46.5 | 3.3 |
| −2 2 5 | 2.0035 | 45.22 | 2 | 151.4 | 6.5 | 97.0 | 13.8 |
| 0 2 −7 | 1.9763 | 45.88 | 2 | 124.4 | 4.3 | 79.1 | 8.9 |
| 1 1 −8 | 1.9478 | 46.59 | 2 | 62.1 | 1.0 | 31.4 | 1.4 |
| 2 0 6 | 1.9461 | 46.63 | 2 | 132.2 | 4.6 | 85.2 | 10.1 |
| 1 −1 9 | 1.9105 | 47.56 | 2 | 85.2 | 1.8 | 53.7 | 3.9 |
| −2 2 6 | 1.8764 | 48.47 | 2 | 163.4 | 6.5 | 109.1 | 15.5 |
| 0 2 −8 | 1.8370 | 49.58 | 2 | 143.4 | 4.8 | 93.7 | 11.0 |
| 2 0 7 | 1.8097 | 50.38 | 2 | 189.2 | 8.0 | 121.4 | 18.0 |
| −3 1 4 | 1.8045 | 50.54 | 2 | 228.8 | 11.6 | 124.7 | 18.9 |
| −1 3 3 | 1.8033 | 50.58 | 2 | 250.3 | 13.9 | 139.8 | 23.7 |
| 1 1 −9 | 1.7935 | 50.87 | 2 | 72.5 | 1.1 | 40.3 | 2.0 |
| 1 −3 5 | 1.7923 | 50.91 | 2 | 304.8 | 20.3 | 177.7 | 37.9 |
| 2 0 −8 | 1.7874 | 51.06 | 2 | 148.9 | 4.8 | 100.6 | 12.1 |
| 3 −1 4 | 1.7710 | 51.57 | 2 | 299.4 | 19.0 | 178.3 | 37.4 |
| 0 2 7 | 1.7707 | 51.57 | 2 | 191.5 | 7.8 | 125.4 | 18.5 |
| 1 1 8 | 1.7696 | 51.61 | 2 | 63.2 | 0.8 | 36.9 | 1.6 |
| −2 2 7 | 1.7545 | 52.09 | 2 | 203.2 | 8.5 | 140.4 | 22.8 |
| −3 1 5 | 1.7342 | 52.74 | 2 | 152.8 | 4.7 | 96.5 | 10.6 |
| −1 3 4 | 1.7305 | 52.86 | 2 | 107.1 | 2.3 | 68.0 | 5.2 |
| 2 −2 8 | 1.7165 | 53.33 | 2 | 211.3 | 8.8 | 145.6 | 23.6 |
| 0 2 −9 | 1.7084 | 53.60 | 2 | 235.0 | 10.7 | 147.9 | 24.1 |
| 3 −1 5 | 1.6971 | 53.99 | 2 | 53.9 | 0.6 | 35.6 | 1.4 |
| 2 0 8 | 1.6840 | 54.44 | 2 | 219.0 | 9.0 | 140.6 | 21.3 |
| 2 0 −9 | 1.6636 | 55.16 | 2 | 274.2 | 13.7 | 179.1 | 33.8 |
| −3 1 6 | 1.6577 | 55.38 | 2 | 77.2 | 1.1 | 49.3 | 2.5 |
| 1 1 −10 | 1.6571 | 55.40 | 2 | 81.9 | 1.2 | 50.2 | 2.6 |
| −1 3 5 | 1.6522 | 55.58 | 2 | 76.3 | 1.0 | 48.5 | 2.4 |
| 0 2 8 | 1.6479 | 55.74 | 2 | 223.8 | 8.9 | 148.2 | 22.8 |
| −2 2 8 | 1.6402 | 56.02 | 2 | 217.0 | 8.3 | 149.6 | 23.0 |
| 1 1 9 | 1.6360 | 56.18 | 2 | 75.0 | 1.0 | 46.1 | 2.2 |
| 1 2 −8 | 1.6200 | 56.78 | 2 | 46.7 | 0.4 | 34.2 | 1.2 |
| 3 −3 3 | 1.6062 | 57.32 | 2 | 85.1 | 1.2 | 42.1 | 1.8 |
| 2 −2 9 | 1.6051 | 57.36 | 2 | 236.4 | 9.3 | 172.5 | 29.5 |
| 0 2 −10 | 1.5913 | 57.90 | 2 | 58.3 | 0.6 | 43.9 | 1.9 |
| 2 2 −1 | 1.5868 | 58.08 | 2 | 414.9 | 27.8 | 320.7 | 100.0 |
| 2 2 −2 | 1.5828 | 58.24 | 2 | 61.0 | 0.6 | 51.7 | 2.6 |
| 2 2 0 | 1.5789 | 58.40 | 2 | 78.9 | 1.0 | 56.5 | 3.1 |
| −3 1 7 | 1.5786 | 58.41 | 2 | 60.5 | 0.6 | 35.2 | 1.2 |
| −1 3 6 | 1.5720 | 58.68 | 2 | 70.3 | 0.8 | 42.6 | 1.7 |
| 3 −3 4 | 1.5704 | 58.75 | 2 | 179.8 | 5.1 | 94.8 | 8.6 |
| −3 3 3 | 1.5698 | 58.77 | 2 | 128.6 | 2.6 | 66.8 | 4.3 |
| 2 0 −10 | 1.5512 | 59.55 | 2 | 114.1 | 2.0 | 86.5 | 7.0 |
| 1 2 7 | 1.5390 | 60.07 | 2 | 45.6 | 0.3 | 33.9 | 1.1 |
| 1 1 −11 | 1.5368 | 60.16 | 2 | 102.0 | 1.6 | 70.3 | 4.6 |
| 0 2 9 | 1.5366 | 60.17 | 2 | 115.1 | 2.0 | 84.8 | 6.6 |
| −2 2 9 | 1.5348 | 60.25 | 2 | 65.0 | 0.6 | 52.4 | 2.5 |
| 3 −3 5 | 1.5261 | 60.63 | 2 | 107.9 | 1.7 | 52.3 | 2.5 |
| −3 3 4 | 1.5255 | 60.66 | 2 | 159.1 | 3.7 | 85.0 | 6.6 |
| 1 1 10 | 1.5182 | 60.98 | 2 | 101.5 | 1.5 | 69.8 | 4.4 |
| 2 2 −5 | 1.5059 | 61.53 | 2 | 47.6 | 0.3 | 33.6 | 1.0 |
| 2 −2 10 | 1.5026 | 61.68 | 2 | 88.0 | 1.1 | 72.5 | 4.7 |
| 1 −2 11 | 1.5025 | 61.68 | 2 | 57.5 | 0.5 | 38.5 | 1.3 |
| 0 2 −11 | 1.4856 | 62.47 | 2 | 61.2 | 0.5 | 47.2 | 1.9 |
| 1 −1 12 | 1.4758 | 62.93 | 2 | 117.3 | 1.9 | 57.9 | 2.9 |
| 2 −4 1 | 1.4652 | 63.43 | 2 | 380.6 | 19.2 | 309.7 | 81.7 |
| 3 −1 8 | 1.4616 | 63.61 | 2 | 26.3 | 0.1 | 36.3 | 1.1 |
| 1 3 2 | 1.4593 | 63.72 | 2 | 90.9 | 1.1 | 58.7 | 2.9 |
| 4 −2 0 | 1.4573 | 63.82 | 2 | 379.8 | 18.9 | 312.3 | 82.4 |
| 1 2 8 | 1.4544 | 63.96 | 2 | 45.8 | 0.3 | 37.2 | 1.2 |
| 2 0 −11 | 1.4497 | 64.20 | 2 | 95.7 | 1.2 | 88.5 | 6.6 |
| 1 3 −5 | 1.4487 | 64.24 | 2 | 160.5 | 3.3 | 101.9 | 8.7 |
| 1 −4 2 | 1.4465 | 64.35 | 2 | 49.5 | 0.3 | 43.9 | 1.6 |
| −2 4 1 | 1.4451 | 64.42 | 2 | 46.0 | 0.3 | 37.9 | 1.2 |
| 1 0 12 | 1.4428 | 64.54 | 2 | 57.0 | 0.4 | 37.1 | 1.1 |
| −2 2 10 | 1.4385 | 64.75 | 2 | 77.4 | 0.8 | 61.1 | 3.1 |
| −1 1 12 | 1.4384 | 64.76 | 2 | 228.9 | 6.7 | 122.0 | 12.3 |
| 0 2 10 | 1.4363 | 64.87 | 2 | 97.4 | 1.2 | 86.1 | 6.1 |
| 3 1 3 | 1.4322 | 65.07 | 2 | 194.8 | 4.8 | 127.0 | 13.2 |
| 3 1 −5 | 1.4320 | 65.08 | 2 | 222.5 | 6.2 | 139.7 | 16.0 |
| 1 1 −12 | 1.4306 | 65.16 | 2 | 149.6 | 2.8 | 113.9 | 10.6 |
| 1 3 3 | 1.4249 | 65.45 | 2 | 216.1 | 5.8 | 138.0 | 15.5 |
| −3 1 9 | 1.4229 | 65.55 | 2 | 45.0 | 0.3 | 37.1 | 1.1 |
| −2 4 2 | 1.4223 | 65.58 | 2 | 46.2 | 0.3 | 39.2 | 1.2 |
| −1 3 8 | 1.4152 | 65.96 | 2 | 58.6 | 0.4 | 43.9 | 1.6 |
| 1 1 11 | 1.4141 | 66.01 | 2 | 192.2 | 4.5 | 146.1 | 17.2 |
| 1 3 −6 | 1.4123 | 66.11 | 2 | 158.0 | 3.0 | 99.9 | 8.0 |
| 2 −2 11 | 1.4091 | 66.27 | 2 | 63.3 | 0.5 | 62.8 | 3.2 |
| 1 −2 12 | 1.4025 | 66.63 | 2 | 58.3 | 0.4 | 41.9 | 1.4 |
| 2 −4 5 | 1.3983 | 66.86 | 2 | 41.0 | 0.2 | 43.7 | 1.5 |
| 3 1 4 | 1.3943 | 67.07 | 2 | 78.9 | 0.7 | 47.6 | 1.8 |
| 0 2 −12 | 1.3903 | 67.29 | 2 | 64.8 | 0.5 | 46.7 | 1.7 |
| 2 0 11 | 1.3732 | 68.24 | 2 | 65.0 | 0.5 | 55.2 | 2.3 |
| 1 3 −7 | 1.3707 | 68.38 | 2 | 76.6 | 0.7 | 46.9 | 1.7 |
| 1 −1 13 | 1.3700 | 68.43 | 2 | 146.3 | 2.4 | 85.9 | 5.6 |
| 2 0 −12 | 1.3582 | 69.10 | 2 | 85.4 | 0.8 | 105.1 | 8.4 |
| −2 4 4 | 1.3569 | 69.18 | 2 | 44.7 | 0.2 | 38.5 | 1.1 |
| −4 2 5 | 1.3567 | 69.19 | 2 | 61.8 | 0.4 | 55.6 | 2.3 |
| 3 1 5 | 1.3518 | 69.48 | 2 | 73.3 | 0.6 | 44.8 | 1.5 |
| −2 2 11 | 1.3508 | 69.53 | 2 | 83.5 | 0.8 | 61.6 | 2.8 |
| 0 2 11 | 1.3460 | 69.82 | 2 | 105.7 | 1.2 | 125.0 | 11.7 |

## Limits

Texture, absorption, anomalous scattering and diffuse scattering are left out. Each ordering is periodic, so lines that come only from its order would be weaker, broader or absent in a disordered sample. The neutron pattern is the nuclei's alone, with no magnetic lines. For these phonons DFT's structure of ordering F1-718 was relaxed afresh in the learned potential, which changed it by 0.2% in volume and up to 0.31 Å in an atom's place. Only the thermal motion and expansion come from the result, which can differ from the search's structure too. No separate long-range electric term is added to the phonons, so the splitting of longitudinal from transverse optical modes is missing at Γ and rough near it. Fluorescence from Fe would raise the background at this wavelength (copper Kα₁).
